# Inelastic neutron scattering: Na4Li4In5Cu5P6, polymorph S17

The nominal charges in Na4Li4In5Cu5P6 are Na +1, Li +1, In +1, Cu +1 and P -3.

The phonons here are calculated in the learned interatomic potential that was used for the structure search.

A neutron that creates a phonon loses that phonon's energy, so the scattering at each momentum transfer Q maps the spectrum. For one mode of angular frequency ω and eigenvector e, the strength is |Σ b·exp(−Q·U·Q/2)·(Q·e)/√m|²·(n + 1)·ħ/(2ω). Σ runs over the primitive cell's N atoms, b is the natural element's coherent scattering length in pymatgen's table, U the atom's mean square displacement, m its mass and n the mode's occupation. The dynamical matrix is taken at Q with the atoms' positions in its phases, so e already holds the phase factor through which the atoms interfere. S(Q, E) is the sum of the strengths in an energy bin, averaged over the directions of Q, and divided by N and by the bin's width. Modes under 0.1 THz are left out.

## Polymorph S17

The phonons are the learned potential's, from a supercell of 2160 atoms. In each of 40 shells of Q, 0.25 1/Å thick, 100 vectors were drawn at random. The table gives S(Q, E) in thousandths of fm² per meV and atom, averaged over ranges of Q in 1/Å. Empty rows are skipped. Below the optical modes the scattering comes from few of the vectors, and is the least sure. Warming fills the low modes, but its thermal factor also weakens every one-phonon line, so the warm spectrum can lie under the cold one at high energies.

| Energy (meV) | 20 K, Q 0 to 2 | 20 K, Q 2 to 4 | 20 K, Q 4 to 6 | 20 K, Q 6 to 8 | 20 K, Q 8 to 10 | 300 K, Q 2 to 10 |
| --- | --- | --- | --- | --- | --- | --- |
| 0.0 to 1.5 | 0.2 | 3.1 | 9.1 | 9.0 | 35.6 | 85.0 |
| 1.5 to 2.9 | 1.4 | 13.7 | 38.9 | 63.0 | 99.3 | 212.8 |
| 2.9 to 4.4 | 1.8 | 22.0 | 57.9 | 97.7 | 139.3 | 223.4 |
| 4.4 to 5.8 | 2.2 | 26.9 | 66.5 | 118.3 | 176.4 | 218.3 |
| 5.8 to 7.3 | 2.5 | 28.8 | 73.5 | 135.1 | 192.3 | 230.1 |
| 7.3 to 8.7 | 2.5 | 29.5 | 71.6 | 129.5 | 189.1 | 204.9 |
| 8.7 to 10.2 | 3.9 | 36.2 | 86.6 | 160.4 | 232.0 | 223.8 |
| 10.2 to 11.6 | 3.6 | 37.3 | 91.4 | 167.2 | 250.2 | 208.9 |
| 11.6 to 13.1 | 3.3 | 35.4 | 81.0 | 151.7 | 224.9 | 168.2 |
| 13.1 to 14.5 | 3.3 | 30.7 | 75.2 | 131.9 | 197.5 | 134.5 |
| 14.5 to 16.0 | 3.2 | 28.2 | 66.4 | 117.6 | 187.7 | 116.4 |
| 16.0 to 17.4 | 2.9 | 23.6 | 58.4 | 107.4 | 161.2 | 98.2 |
| 17.4 to 18.9 | 2.8 | 19.6 | 49.1 | 86.4 | 127.5 | 76.3 |
| 18.9 to 20.3 | 2.8 | 18.1 | 44.5 | 81.7 | 120.3 | 67.0 |
| 20.3 to 21.8 | 3.4 | 18.5 | 48.1 | 86.0 | 128.1 | 68.9 |
| 21.8 to 23.3 | 2.1 | 12.2 | 30.9 | 56.2 | 83.0 | 43.2 |
| 23.3 to 24.7 | 1.7 | 9.1 | 23.0 | 42.8 | 57.6 | 31.0 |
| 24.7 to 26.2 | 1.8 | 8.9 | 21.3 | 38.0 | 57.7 | 27.5 |
| 26.2 to 27.6 | 0.7 | 3.6 | 8.5 | 13.8 | 19.8 | 9.9 |
| 27.6 to 29.1 | 1.2 | 5.9 | 16.0 | 27.4 | 38.6 | 19.5 |
| 29.1 to 30.5 | 0.7 | 3.0 | 8.4 | 15.0 | 21.1 | 10.9 |
| 30.5 to 32.0 | 1.1 | 4.8 | 12.8 | 22.8 | 33.1 | 16.8 |
| 32.0 to 33.4 | 1.3 | 6.2 | 16.6 | 30.8 | 43.5 | 20.8 |
| 33.4 to 34.9 | 2.1 | 10.7 | 29.4 | 53.5 | 76.4 | 36.8 |
| 34.9 to 36.3 | 1.9 | 9.2 | 24.6 | 44.6 | 66.5 | 31.3 |
| 36.3 to 37.8 | 1.2 | 5.3 | 15.4 | 27.6 | 39.6 | 19.1 |
| 37.8 to 39.2 | 1.2 | 6.1 | 17.4 | 29.6 | 43.5 | 20.5 |
| 39.2 to 40.7 | 0.9 | 5.5 | 15.6 | 25.6 | 36.9 | 16.9 |
| 40.7 to 42.1 | 0.8 | 4.2 | 11.7 | 19.5 | 29.1 | 13.0 |
| 42.1 to 43.6 | 0.5 | 2.1 | 6.5 | 11.0 | 16.1 | 7.2 |
| 43.6 to 45.1 | 0.5 | 3.4 | 9.1 | 15.0 | 20.4 | 9.4 |
| 45.1 to 46.5 | 0.3 | 3.2 | 7.8 | 12.6 | 17.0 | 8.1 |
| 46.5 to 48.0 | 0.5 | 3.0 | 8.3 | 13.9 | 20.4 | 8.9 |
| 48.0 to 49.4 | 0.2 | 1.5 | 3.8 | 6.1 | 7.9 | 3.9 |
| 49.4 to 50.9 | 0.1 | 1.6 | 3.6 | 5.8 | 7.8 | 3.7 |
| 50.9 to 52.3 | 0.1 | 0.7 | 1.7 | 2.5 | 3.7 | 1.7 |
| 52.3 to 53.8 | 0.0 | 0.7 | 1.7 | 2.9 | 3.4 | 1.7 |
| 53.8 to 55.2 | 0.1 | 1.0 | 2.1 | 3.6 | 5.1 | 2.3 |
| 55.2 to 56.7 | 0.1 | 0.9 | 2.1 | 3.4 | 4.5 | 2.1 |

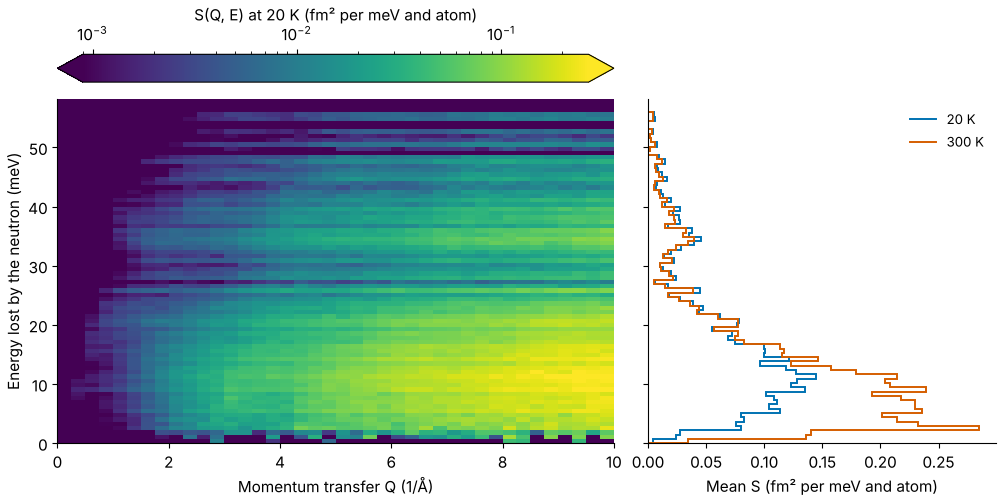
The coherent one-phonon scattering by a powder of S17 at 20 K (left, on a logarithmic scale), and its mean over Q from 2 to 10 1/Å at two temperatures (right). The speckle comes from sampling 100 vectors in each shell of Q.

These are the peaks of the mean spectrum at 20 K. A peak is a bin, 0.73 meV wide, that stands over three combined standard errors above the dip between it and any higher one. The search starts after the first bin that lies wholly above 0.1 THz, and at most the ten highest are listed.

| Energy (meV) | THz | S (fm² per meV and atom) | Standard error of S over ten batches of directions |
| --- | --- | --- | --- |
| 5.4 | 1.32 | 0.1138 | ±0.0016 |
| 9.1 | 2.20 | 0.1348 | ±0.0020 |
| 11.3 | 2.72 | 0.1445 | ±0.0021 |
| 14.2 | 3.43 | 0.1216 | ±0.0014 |
| 20.7 | 5.01 | 0.0784 | ±0.0009 |
| 25.8 | 6.24 | 0.0445 | ±0.0006 |
| 34.5 | 8.35 | 0.0454 | ±0.0008 |
| 36.0 | 8.70 | 0.0374 | ±0.0005 |
| 37.4 | 9.05 | 0.0271 | ±0.0004 |
| 39.6 | 9.58 | 0.0273 | ±0.0004 |

## Limits

As a test, six supercells were drawn from the harmonic phonons' own distribution of displacements, with zero-point motion. This is the rms force that the harmonic constants miss in them, as a share of the whole, at the first of 100, 300 and 600 K where it passes 40%. The test's supercell is smaller than the phonons', and has harmonic constants of its own. A large share need not shift an element's mean frequency much.

| T (K) | All atoms of S17 | Li | Na | P | Cu | In |
| --- | --- | --- | --- | --- | --- | --- |
| 600 | 39% | 39% | 37% | 36% | 43% | 41% |

The bars cover the sampling alone. Incoherent scattering, absorption, scattering by several phonons and the modes' widths are left out, as is which Q and E an instrument can reach. For these phonons DFT's structure of S17 was relaxed afresh in the learned potential, which changed it by 0.8% in volume and up to 0.30 Å in an atom's place. The phonons are those of the result, which can differ from the search's structure too. For Cu in S17 43% of the rms force isn't harmonic at 600 K, so that element's motion is rough from there. No separate long-range electric term is added to the phonons, so the splitting of longitudinal from transverse optical modes is missing at Γ and rough near it. Neutrons are strongly absorbed by natural In, and that absorption is left out.
